# Thermoelectric transport: Fe5Ni4O2F14, polymorph F2

The bands are VASP's, in r²SCAN, with a Hubbard U where the polymorph has one.

The nominal charges in Fe5Ni4O2F14 are Fe +2, Ni +2, O -2 and F -1.

## Thermoelectric transport in Fe5Ni4O2F14 (F2)

The values are those of one ordering, F2-1, which stands for 98% of the polymorph at 300 K. The other orderings are left out, and so is the scattering by disorder. The bands, and any rates of scattering, are those of the calculation of the carriers.

### From the bands alone

The Seebeck coefficient S is the mean entropy that a carrier takes with it, over its charge. It depends on how the time between collisions changes with energy, and not on its size, so with few carriers, all of one kind, the bands nearly settle it. Rigid bands are filled to each doping. Two simple models show how much it hangs on the scattering: one time for all carriers, and a rate in proportion to the density of states, as sound waves give. σ/τ is the conductivity for each second of that one time. A mean S is tr(σS)/tr σ, in which each direction counts by its conductivity, so off-diagonal terms can put it outside the three entries shown. The second model's rate can turn the sign of S, which is that model's doing and no prediction. Where heat excites about as many carriers as the doping gives, electrons and holes cancel in S, which then hangs on the gap and on the ratio of their times.

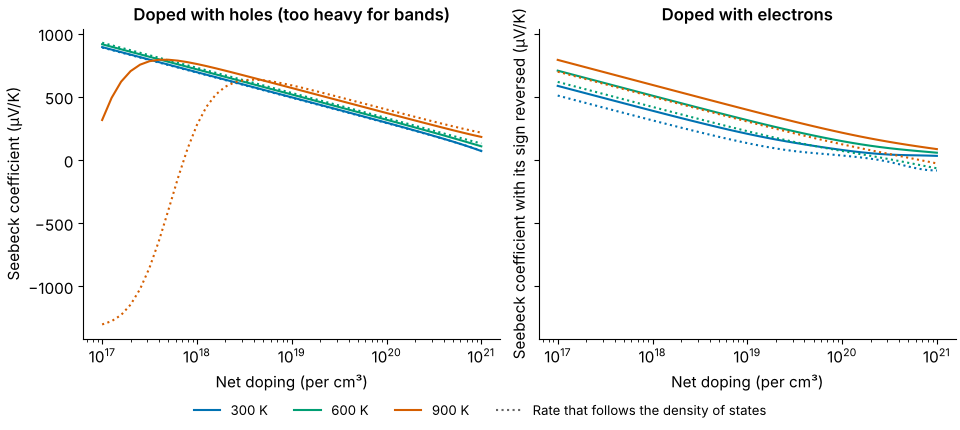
The Seebeck coefficient of Fe5Ni4O2F14 (F2) from its bands alone, for grains side by side. Solid lines give every carrier the same time between collisions, and dotted ones a rate of scattering in proportion to the density of states. Where the carriers are too heavy for bands, the values are only formal.

With holes, which are too heavy for band transport, so that these are formal values, BoltzTraP2's sums give the following, with S in μV/K:

| T (K) | Net doping per cm³ | Fermi level into the band (eV) | S xx | S yy | S zz | Mean S | Mean S in the second model | σ/τ (S/(m s)) |
| --- | --- | --- | --- | --- | --- | --- | --- | --- |
| 300 | 10¹⁷ | −0.255 | +892 | +891 | +904 | +893 | +890 | 7.21×10¹² |
| 300 | 3×10¹⁷ | −0.227 | +797 | +796 | +810 | +798 | +795 | 2.16×10¹³ |
| 300 | 10¹⁸ | −0.196 | +693 | +692 | +706 | +695 | +691 | 7.21×10¹³ |
| 300 | 3×10¹⁸ | −0.167 | +599 | +598 | +611 | +600 | +596 | 2.16×10¹⁴ |
| 300 | 10¹⁹ | −0.136 | +495 | +494 | +507 | +496 | +493 | 7.18×10¹⁴ |
| 300 | 3×10¹⁹ | −0.107 | +400 | +398 | +412 | +401 | +398 | 2.14×10¹⁵ |
| 300 | 10²⁰ | −0.076 | +294 | +293 | +307 | +295 | +292 | 6.96×10¹⁵ |
| 300 | 3×10²⁰ | −0.046 | +194 | +193 | +207 | +196 | +194 | 1.94×10¹⁶ |
| 300 | 10²¹ | −0.008 | +70 | +68 | +83 | +71 | +74 | 4.85×10¹⁶ |
| 600 | 10¹⁷ | −0.527 | +911 | +916 | +938 | +915 | +927 | 3.48×10¹² |
| 600 | 3×10¹⁷ | −0.470 | +816 | +821 | +843 | +821 | +833 | 1.05×10¹³ |
| 600 | 10¹⁸ | −0.408 | +712 | +718 | +739 | +717 | +729 | 3.48×10¹³ |
| 600 | 3×10¹⁸ | −0.351 | +618 | +623 | +645 | +622 | +635 | 1.04×10¹⁴ |
| 600 | 10¹⁹ | −0.289 | +514 | +519 | +541 | +518 | +531 | 3.47×10¹⁴ |
| 600 | 3×10¹⁹ | −0.231 | +419 | +424 | +446 | +423 | +436 | 1.04×10¹⁵ |
| 600 | 10²⁰ | −0.168 | +314 | +319 | +342 | +319 | +332 | 3.38×10¹⁵ |
| 600 | 3×10²⁰ | −0.108 | +216 | +222 | +246 | +221 | +236 | 9.55×10¹⁵ |
| 600 | 10²¹ | −0.034 | +100 | +111 | +141 | +108 | +131 | 2.52×10¹⁶ |
| 900 | 10¹⁷ | −0.805 | +457 | +416 | −171 | +316 | −1300 | 3.32×10¹² |
| 900 | 3×10¹⁷ | −0.720 | +790 | +806 | +673 | +778 | −896 | 7.60×10¹² |
| 900 | 10¹⁸ | −0.627 | +747 | +774 | +769 | +759 | +277 | 2.44×10¹³ |
| 900 | 3×10¹⁸ | −0.542 | +658 | +685 | +694 | +673 | +629 | 7.31×10¹³ |
| 900 | 10¹⁹ | −0.448 | +555 | +583 | +592 | +570 | +591 | 2.43×10¹⁴ |
| 900 | 3×10¹⁹ | −0.363 | +460 | +488 | +498 | +475 | +502 | 7.26×10¹⁴ |
| 900 | 10²⁰ | −0.268 | +356 | +385 | +395 | +372 | +400 | 2.39×10¹⁵ |
| 900 | 3×10²⁰ | −0.179 | +261 | +293 | +301 | +278 | +308 | 6.87×10¹⁵ |
| 900 | 10²¹ | −0.072 | +160 | +201 | +204 | +183 | +216 | 1.98×10¹⁶ |

With four different tenths of the k-points left out of the fit, the mean S at 300 K and 10¹⁹ holes per cm³ is +495.9, +496.0, +496.0 and +496.0.

With electrons, BoltzTraP2's sums give the following, with S in μV/K:

| T (K) | Net doping per cm³ | Fermi level into the band (eV) | S xx | S yy | S zz | Mean S | Mean S in the second model | σ/τ (S/(m s)) |
| --- | --- | --- | --- | --- | --- | --- | --- | --- |
| 300 | 10¹⁷ | −0.107 | −586 | −587 | −586 | −586 | −510 | 4.46×10¹⁵ |
| 300 | 3×10¹⁷ | −0.079 | −491 | −493 | −492 | −492 | −416 | 1.34×10¹⁶ |
| 300 | 10¹⁸ | −0.047 | −389 | −391 | −389 | −390 | −314 | 4.45×10¹⁶ |
| 300 | 3×10¹⁸ | −0.016 | −298 | −300 | −299 | −299 | −223 | 1.33×10¹⁷ |
| 300 | 10¹⁹ | +0.024 | −207 | −209 | −207 | −207 | −134 | 4.37×10¹⁷ |
| 300 | 3×10¹⁹ | +0.071 | −138 | −141 | −139 | −139 | −72 | 1.27×10¹⁸ |
| 300 | 10²⁰ | +0.148 | −79 | −80 | −80 | −80 | −36 | 3.89×10¹⁸ |
| 300 | 3×10²⁰ | +0.254 | −42 | −46 | −44 | −44 | +12 | 9.15×10¹⁸ |
| 300 | 10²¹ | +0.355 | −34 | −41 | −22 | −33 | +83 | 1.56×10¹⁹ |
| 600 | 10¹⁷ | −0.284 | −705 | −710 | −706 | −707 | −618 | 3.78×10¹⁵ |
| 600 | 3×10¹⁷ | −0.227 | −611 | −615 | −611 | −612 | −523 | 1.13×10¹⁶ |
| 600 | 10¹⁸ | −0.165 | −507 | −512 | −508 | −509 | −420 | 3.77×10¹⁶ |
| 600 | 3×10¹⁸ | −0.107 | −414 | −418 | −414 | −415 | −327 | 1.13×10¹⁷ |
| 600 | 10¹⁹ | −0.041 | −314 | −318 | −314 | −315 | −228 | 3.71×10¹⁷ |
| 600 | 3×10¹⁹ | +0.026 | −228 | −233 | −229 | −230 | −146 | 1.07×10¹⁸ |
| 600 | 10²⁰ | +0.113 | −148 | −153 | −148 | −149 | −72 | 3.19×10¹⁸ |
| 600 | 3×10²⁰ | +0.210 | −94 | −101 | −91 | −95 | −9 | 7.22×10¹⁸ |
| 600 | 10²¹ | +0.320 | −60 | −69 | −44 | −58 | +65 | 1.32×10¹⁹ |
| 900 | 10¹⁷ | −0.511 | −791 | −798 | −787 | −792 | −699 | 2.49×10¹⁵ |
| 900 | 3×10¹⁷ | −0.426 | −697 | −704 | −692 | −697 | −604 | 7.47×10¹⁵ |
| 900 | 10¹⁸ | −0.332 | −593 | −600 | −588 | −594 | −500 | 2.49×10¹⁶ |
| 900 | 3×10¹⁸ | −0.247 | −499 | −506 | −494 | −499 | −406 | 7.43×10¹⁶ |
| 900 | 10¹⁹ | −0.152 | −397 | −404 | −392 | −397 | −304 | 2.45×10¹⁷ |
| 900 | 3×10¹⁹ | −0.063 | −307 | −314 | −301 | −307 | −215 | 7.10×10¹⁷ |
| 900 | 10²⁰ | +0.040 | −216 | −223 | −209 | −216 | −124 | 2.14×10¹⁸ |
| 900 | 3×10²⁰ | +0.145 | −147 | −155 | −137 | −146 | −51 | 5.08×10¹⁸ |
| 900 | 10²¹ | +0.270 | −90 | −98 | −70 | −86 | +27 | 1.04×10¹⁹ |

With four different tenths of the k-points left out of the fit, the mean S at 300 K and 10¹⁹ electrons per cm³ is −207.5, −207.4, −207.5 and −207.5.

### Limits

The error bar on a Seebeck coefficient from the bands alone is its largest change when a tenth of the k-points is left out of the fit. That covers the sampling alone, and not the functional or the model. U − J is 2 eV on Fe d, as fixed by matching half of HSE06's gap in this compound; 2.5 eV on Ni d, as fixed by matching HSE06's moment in this compound. The moments were started opposed, as in the lowest of the calculated orders, and the cell ended with 4.0 μB. That state is kept at every temperature. That parts the two spins' edges by 270 meV for holes and 69 meV for electrons. Once heat disorders the moments both spins would count alike, which can double a band's effective density of states and add up to (k/e) ln 2 to the size of its Seebeck coefficient. Any open shell's filling is the one in which the run settled, and wasn't compared with others. No power factor is given. Moments that heat has disordered would scatter the carriers and change their bands, which this calculation leaves out. The holes are so heavy that they may hop, and the Seebeck coefficient of a band then doesn't apply. The bands are taken as rigid, and as they are at 0 K. Whether the crystal can be doped so far, or survives these temperatures, isn't decided here.
